# Inelastic neutron scattering: TaVCu18As3PO24, polymorph S51

The nominal charges in TaVCu18As3PO24 are Ta +5, V +5, Cu +1, As +5, P +5 and O -2.

The phonons here are calculated in the learned interatomic potential that was used for the structure search.

A neutron that creates a phonon loses that phonon's energy, so the scattering at each momentum transfer Q maps the spectrum. For one mode of angular frequency ω and eigenvector e, the strength is |Σ b·exp(−Q·U·Q/2)·(Q·e)/√m|²·(n + 1)·ħ/(2ω). Σ runs over the primitive cell's N atoms, b is the natural element's coherent scattering length in pymatgen's table, U the atom's mean square displacement, m its mass and n the mode's occupation. The dynamical matrix is taken at Q with the atoms' positions in its phases, so e already holds the phase factor through which the atoms interfere. S(Q, E) is the sum of the strengths in an energy bin, averaged over the directions of Q, and divided by N and by the bin's width. Modes under 0.1 THz are left out.

## Polymorph S51

The phonons are the learned potential's, from a supercell of 3408 atoms. In each of 40 shells of Q, 0.25 1/Å thick, 100 vectors were drawn at random. The table gives S(Q, E) in thousandths of fm² per meV and atom, averaged over ranges of Q in 1/Å. Empty rows are skipped. Below the optical modes the scattering comes from few of the vectors, and is the least sure. Warming fills the low modes, but its thermal factor also weakens every one-phonon line, so the warm spectrum can lie under the cold one at high energies.

| Energy (meV) | 20 K, Q 0 to 2 | 20 K, Q 2 to 4 | 20 K, Q 4 to 6 | 20 K, Q 6 to 8 | 20 K, Q 8 to 10 | 300 K, Q 2 to 10 |
| --- | --- | --- | --- | --- | --- | --- |
| 0.0 to 2.6 | 0.2 | 16.6 | 26.9 | 45.5 | 74.1 | 238.7 |
| 2.6 to 5.2 | 0.7 | 24.3 | 49.9 | 97.0 | 163.7 | 305.2 |
| 5.2 to 7.8 | 3.3 | 41.1 | 122.4 | 224.9 | 327.0 | 425.4 |
| 7.8 to 10.4 | 7.8 | 66.7 | 180.6 | 327.3 | 471.9 | 450.0 |
| 10.4 to 13.0 | 7.4 | 55.7 | 150.0 | 277.3 | 399.7 | 331.3 |
| 13.0 to 15.6 | 5.4 | 40.2 | 102.9 | 193.5 | 276.0 | 206.5 |
| 15.6 to 18.2 | 3.9 | 32.4 | 80.5 | 152.5 | 216.8 | 146.9 |
| 18.2 to 20.8 | 2.5 | 23.7 | 56.5 | 112.1 | 147.6 | 96.0 |
| 20.8 to 23.5 | 1.6 | 14.2 | 36.3 | 73.0 | 94.4 | 57.0 |
| 23.5 to 26.1 | 1.1 | 8.8 | 21.6 | 40.8 | 57.4 | 31.5 |
| 26.1 to 28.7 | 1.3 | 10.2 | 26.2 | 48.1 | 67.3 | 35.0 |
| 28.7 to 31.3 | 1.1 | 8.7 | 22.4 | 40.5 | 57.6 | 29.1 |
| 31.3 to 33.9 | 1.6 | 12.6 | 32.0 | 57.0 | 79.9 | 38.8 |
| 33.9 to 36.5 | 0.8 | 6.5 | 17.7 | 29.5 | 42.4 | 19.6 |
| 36.5 to 39.1 | 1.3 | 9.2 | 25.3 | 41.2 | 62.4 | 27.5 |
| 39.1 to 41.7 | 1.1 | 6.8 | 18.5 | 29.9 | 47.1 | 19.7 |
| 41.7 to 44.3 | 1.0 | 5.8 | 16.6 | 26.2 | 42.3 | 17.1 |
| 44.3 to 46.9 | 0.2 | 1.4 | 3.9 | 6.2 | 9.6 | 4.1 |
| 46.9 to 49.5 | 0.1 | 1.0 | 2.9 | 4.9 | 8.4 | 3.3 |
| 49.5 to 52.1 | 0.3 | 1.4 | 4.5 | 7.0 | 11.2 | 4.5 |
| 52.1 to 54.7 | 0.8 | 4.8 | 14.0 | 24.6 | 36.9 | 14.6 |
| 54.7 to 57.3 | 0.7 | 4.4 | 11.6 | 20.4 | 31.4 | 12.2 |
| 57.3 to 59.9 | 1.1 | 6.0 | 16.3 | 27.8 | 43.6 | 16.7 |
| 59.9 to 62.5 | 1.1 | 6.3 | 15.8 | 25.8 | 41.1 | 15.9 |
| 62.5 to 65.1 | 1.6 | 8.0 | 21.2 | 33.3 | 59.1 | 21.3 |
| 65.1 to 67.7 | 0.8 | 3.6 | 10.0 | 15.4 | 27.4 | 9.9 |
| 67.7 to 70.4 | 0.1 | 0.4 | 1.1 | 2.0 | 3.5 | 1.2 |
| 70.4 to 73.0 | 0.1 | 0.7 | 2.4 | 3.4 | 5.8 | 2.1 |
| 73.0 to 75.6 | 0.2 | 1.2 | 3.5 | 5.4 | 9.6 | 3.4 |
| 75.6 to 78.2 | 0.2 | 1.0 | 3.1 | 5.3 | 8.5 | 3.1 |
| 86.0 to 88.6 | 0.2 | 1.2 | 3.3 | 5.2 | 8.6 | 3.1 |
| 88.6 to 91.2 | 0.4 | 2.2 | 5.6 | 9.9 | 15.0 | 5.6 |
| 91.2 to 93.8 | 0.2 | 1.8 | 4.6 | 8.1 | 12.0 | 4.4 |
| 93.8 to 96.4 | 0.1 | 0.8 | 2.1 | 4.1 | 6.0 | 2.2 |
| 96.4 to 99.0 | 0.3 | 1.9 | 4.5 | 8.4 | 12.7 | 4.7 |
| 99.0 to 101.6 | 0.9 | 5.1 | 12.4 | 22.2 | 33.4 | 12.5 |
| 101.6 to 104.2 | 0.8 | 4.4 | 10.1 | 18.6 | 27.9 | 10.3 |
| 104.2 to 106.8 | 0.3 | 2.5 | 5.5 | 11.4 | 15.5 | 5.9 |
| 117.3 to 119.9 | 0.3 | 0.7 | 2.2 | 4.3 | 6.6 | 2.3 |
| 122.5 to 125.1 | 0.1 | 0.9 | 1.3 | 3.5 | 4.0 | 1.7 |
| 125.1 to 127.7 | 0.1 | 0.8 | 1.1 | 3.1 | 3.2 | 1.4 |
| 127.7 to 130.3 | 0.1 | 0.9 | 1.3 | 3.7 | 3.9 | 1.7 |
| 130.3 to 132.9 | 0.0 | 0.0 | 0.0 | 0.0 | 0.0 | 0.0 |

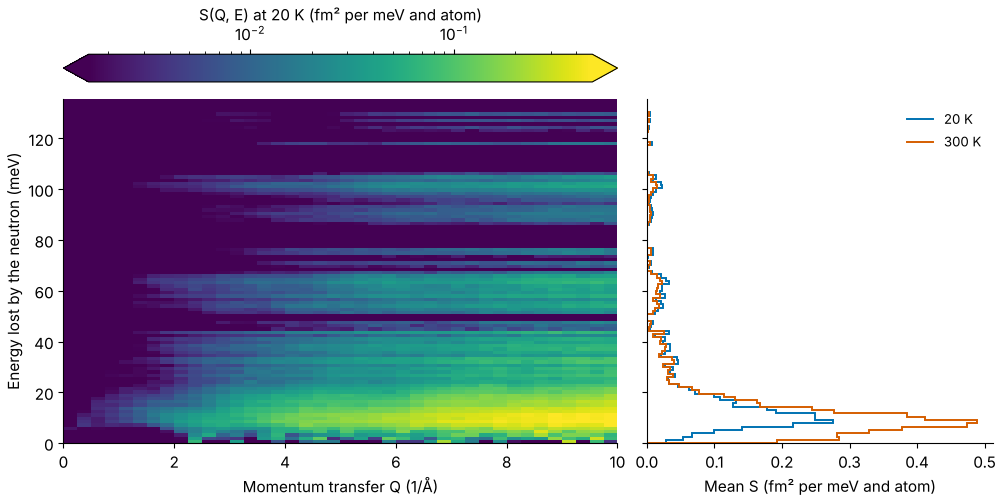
The coherent one-phonon scattering by a powder of S51 at 20 K (left, on a logarithmic scale), and its mean over Q from 2 to 10 1/Å at two temperatures (right). The speckle comes from sampling 100 vectors in each shell of Q.

These are the peaks of the mean spectrum at 20 K. A peak is a bin, 1.30 meV wide, that stands over three combined standard errors above the dip between it and any higher one. The search starts after the first bin that lies wholly above 0.1 THz, and at most the ten highest are listed.

| Energy (meV) | THz | S (fm² per meV and atom) | Standard error of S over ten batches of directions |
| --- | --- | --- | --- |
| 8.5 | 2.05 | 0.2749 | ±0.0035 |
| 26.7 | 6.46 | 0.0418 | ±0.0008 |
| 29.3 | 7.09 | 0.0381 | ±0.0007 |
| 31.9 | 7.72 | 0.0464 | ±0.0004 |
| 38.4 | 9.29 | 0.0348 | ±0.0006 |
| 41.0 | 9.92 | 0.0272 | ±0.0006 |
| 43.6 | 10.55 | 0.0330 | ±0.0005 |
| 54.1 | 13.07 | 0.0244 | ±0.0002 |
| 58.0 | 14.02 | 0.0274 | ±0.0006 |
| 63.2 | 15.28 | 0.0325 | ±0.0005 |

## Limits

As a test, six supercells were drawn from the harmonic phonons' own distribution of displacements, with zero-point motion. This is the rms force that the harmonic constants miss in them, as a share of the whole, at the first of 100, 300 and 600 K where it passes 40%. The test's supercell is smaller than the phonons', and has harmonic constants of its own. A large share need not shift an element's mean frequency much.

| T (K) | All atoms of S51 | O | P | V | Cu | As | Ta |
| --- | --- | --- | --- | --- | --- | --- | --- |
| 600 | 36% | 37% | 27% | 31% | 48% | 25% | 29% |

The bars cover the sampling alone. Incoherent scattering, absorption, scattering by several phonons and the modes' widths are left out, as is which Q and E an instrument can reach. For Cu in S51 48% of the rms force isn't harmonic at 600 K, so that element's motion is rough from there. No separate long-range electric term is added to the phonons, so the splitting of longitudinal from transverse optical modes is missing at Γ and rough near it.
